# Isotope shifts of the vibrations: CsRbZn3AuH9, polymorph S15

The nominal charges in CsRbZn3AuH9 are Cs +1, Rb +1, Zn +2, Au +1 and H -1.

The modes are from r²SCAN+rVV10, in our DFT code.

Changing an isotope changes the masses and leaves the force constants alone, so the shifts show which atoms each line belongs to. The dynamical matrix was built again from the force constants that were calculated for the vibrations at Γ, with each of the elements below in turn given another mass, and modes were paired by the overlap of their eigenvectors. A star marks a pair whose squared overlap is under 0.7, where the new mass mixes neighbouring modes and the shift means little. The masses are physical constants.

| Element | Usual mass (amu) | Substituted mass (amu) |
| --- | --- | --- |
| H | 1.008 | 2.014 |
| Zn | 65.380 | 67.925 |
| Rb | 85.468 | 86.909 |

| cm⁻¹ | Symmetry | H's share (%), and shift with ²H (cm⁻¹) | Zn's share (%), and shift with ⁶⁸Zn (cm⁻¹) | Rb's share (%), and shift with ⁸⁷Rb (cm⁻¹) |
| --- | --- | --- | --- | --- |
| 16.0 | A | 1, -0.11 | 35, -0.11 | 10, -0.01 |
| 20.8 | A | 1, -0.14 | 29, -0.12 | 12, -0.02 |
| 29.2 | A | 3, -0.46 | 18, -0.10 | 5, -0.01 |
| 33.0 | A | 3, -0.56 | 17, -0.11 | 9, -0.03 |
| 34.3 | A | 2, -0.38 | 31, -0.21 | 39, -0.11 |
| 35.9 | A | 2, -0.35 | 9, -0.06 | 9, -0.03 |
| 36.9 | A | 2, -0.48 | 25, -0.18 | 12, -0.04 |
| 39.5 | A | 2, -0.30 | 20, -0.15 | 34, -0.11 |
| 43.9 | A | 3, -0.84* | 22, -0.19 | 31, -0.13 |
| 44.3 | A | 4, -0.74* | 10, -0.08 | 52, -0.17 |
| 46.8 | A | 1, -0.28 | 7, -0.07 | 61, -0.25 |
| 47.6 | A | 2, -0.41 | 11, -0.11 | 15, -0.05 |
| 49.9 | A | 2, -0.69 | 17, -0.16 | 15, -0.06 |
| 51.3 | A | 3, -0.91* | 15, -0.15 | 15, -0.07 |
| 52.1 | A | 4, -0.79 | 12, -0.12 | 23, -0.10 |
| 55.5 | A | 2, -0.50 | 20, -0.23 | 39, -0.18 |
| 56.7 | A | 1, -0.53 | 15, -0.17 | 21, -0.11 |
| 57.9 | A | 2, -0.51 | 14, -0.16 | 37, -0.17 |
| 60.0 | A | 3, -1.19 | 34, -0.43 | 40, -0.20 |
| 60.3 | A | 2, -0.42 | 24, -0.26 | 20, -0.10 |
| 61.6 | A | 2, -0.56 | 34, -0.40 | 20, -0.10 |
| 63.4 | A | 1, -0.36 | 14, -0.18 | 53, -0.29 |
| 64.5 | A | 2, -0.81 | 14, -0.18 | 40, -0.21 |
| 66.0 | A | 1, -0.53 | 30, -0.36 | 49, -0.27 |
| 67.6 | A | 2, -0.70 | 38, -0.51 | 7, -0.04 |
| 69.9 | A | 1, -0.65 | 24, -0.33 | 18, -0.12 |
| 70.4 | A | 1, -0.63 | 28, -0.38 | 29, -0.16 |
| 71.1 | A | 1, -0.52 | 20, -0.26 | 27, -0.15 |
| 73.9 | A | 2, -1.35* | 25, -0.40 | 11, -0.06 |
| 74.5 | A | 1, -0.98* | 30, -0.42 | 16, -0.10 |
| 75.0 | A | 1, -0.70 | 27, -0.46 | 21, -0.17 |
| 75.4 | A | 1, -0.48 | 30, -0.34 | 21, -0.10 |
| 76.4 | A | 2, -0.78 | 44, -0.61 | 27, -0.17 |
| 78.0 | A | 2, -0.50 | 33, -0.52 | 12, -0.08 |
| 79.3 | A | 1, -1.13* | 27, -0.38 | 35, -0.23 |
| 80.2 | A | 2, -1.02* | 37, -0.56 | 48, -0.32 |
| 84.6 | A | 2, -0.64 | 28, -0.42 | 43, -0.31 |
| 88.2 | A | 2, -0.55 | 27, -0.46 | 44, -0.32 |
| 91.3 | A | 5, -1.05 | 60, -1.02 | 10, -0.07 |
| 91.8 | A | 9, 0.21* | 44, -0.75 | 40, -0.30 |
| 97.2 | A | 10, -0.69 | 66, -1.30 | 21, -0.17 |
| 98.2 | A | 44, -22.49* | 43, -0.76 | 5, -0.04 |
| 101.1 | A | 3, -1.05* | 78, -1.49 | 9, -0.08 |
| 102.0 | A | 42, -1.24* | 36, -0.63 | 15, -0.13 |
| 106.5 | A | 71, -25.74* | 15, -0.28 | 3, -0.02 |
| 118.1 | A | 2, -0.91 | 89, -2.00 | 0, 0.00 |
| 120.0 | A | 2, -0.20 | 85, -1.93 | 7, -0.07 |
| 122.6 | A | 3, -1.89 | 69, -1.60 | 1, -0.02 |
| 125.7 | A | 4, -0.89 | 67, -1.61 | 1, -0.01 |
| 130.3 | A | 6, 0.02 | 79, -1.97 | 1, -0.01 |
| 132.2 | A | 6, 0.15 | 82, -2.06 | 0, 0.00 |
| 132.9 | A | 2, -0.61 | 85, -2.12 | 2, -0.02 |
| 134.6 | A | 2, -0.59 | 85, -2.16 | 1, -0.01 |
| 138.2 | A | 4, -1.58 | 79, -2.05 | 1, -0.01 |
| 139.5 | A | 3, -1.30 | 81, -2.14 | 3, -0.03 |
| 141.9 | A | 85, -41.77* | 12, -0.29 | 0, 0.00 |
| 146.5 | A | 8, -2.07* | 59, -1.67 | 0, 0.00 |
| 147.4 | A | 10, -1.63* | 59, -1.64 | 1, -0.02 |
| 150.5 | A | 83, -44.46 | 13, -0.30 | 1, -0.01 |
| 166.1 | A | 98, -47.80 | 1, -0.03 | 1, -0.01 |
| 174.7 | A | 82, -48.79* | 14, -1.20* | 2, -0.02 |
| 176.9 | A | 5, -1.43 | 83, -2.64* | 1, -0.01 |
| 177.7 | A | 10, -1.32 | 80, -2.16* | 1, -0.02 |
| 182.1 | A | 4, -2.64 | 93, -3.19 | 0, 0.00 |
| 182.8 | A | 2, -1.51* | 75, -2.60 | 0, -0.01 |
| 183.9 | A | 2, -1.30 | 82, -3.03 | 0, 0.00 |
| 184.5 | A | 3, -1.25 | 88, -2.88 | 1, -0.02 |
| 188.7 | A | 7, -3.86* | 89, -3.20 | 0, 0.00 |
| 190.3 | A | 4, -1.53 | 92, -3.31 | 0, 0.00 |
| 192.3 | A | 2, -2.51 | 89, -3.22 | 0, 0.00 |
| 194.6 | A | 2, -1.60* | 91, -3.32 | 0, 0.00 |
| 202.7 | A | 59, -56.04* | 37, -1.84 | 0, 0.00 |
| 205.8 | A | 5, -1.05* | 86, -3.37 | 0, 0.00 |
| 207.1 | A | 5, -5.01* | 87, -3.42 | 0, -0.01 |
| 208.0 | A | 6, -1.26* | 86, -3.49 | 0, 0.00 |
| 208.3 | A | 30, -4.71* | 64, -1.95 | 0, 0.00 |
| 221.8 | A | 95, -64.49 | 4, -0.15 | 0, 0.00 |
| 229.1 | A | 95, -66.75 | 4, -0.16 | 1, -0.01 |
| 256.1 | A | 99, -74.44* | 0, -0.01 | 0, 0.00 |
| 264.5 | A | 99, -76.72* | 1, -0.05 | 0, -0.01 |
| 264.6 | A | 98, -72.56* | 1, -0.04 | 0, -0.01 |
| 278.8 | A | 99, -79.92* | 1, -0.05 | 0, -0.01 |
| 288.5 | A | 98, -78.24* | 1, -0.07 | 0, -0.01 |
| 297.7 | A | 96, -81.17 | 4, -0.20 | 0, 0.00 |
| 301.9 | A | 99, -87.36 | 0, -0.02 | 0, 0.00 |
| 305.9 | A | 98, -86.36 | 2, -0.10 | 0, 0.00 |
| 317.7 | A | 99, -91.30 | 0, -0.03 | 1, -0.02 |
| 320.5 | A | 99, -93.02 | 0, -0.01 | 0, -0.01 |
| 337.5 | A | 98, -96.45 | 2, -0.11 | 0, 0.00 |
| 343.2 | A | 98, -97.82 | 1, -0.09 | 0, 0.00 |
| 348.1 | A | 98, -98.12 | 2, -0.14 | 0, 0.00 |
| 364.0 | A | 97, -102.48 | 3, -0.19 | 0, 0.00 |
| 371.0 | A | 97, -104.26 | 3, -0.19 | 0, 0.00 |
| 387.6 | A | 97, -109.50 | 2, -0.18 | 0, 0.00 |
| 392.5 | A | 99, -113.19 | 1, -0.08 | 0, 0.00 |
| 397.6 | A | 98, -112.70 | 2, -0.12 | 0, 0.00 |
| 403.5 | A | 100, -117.77 | 0, -0.01 | 0, 0.00 |
| 410.2 | A | 96, -114.76 | 3, -0.22 | 0, 0.00 |
| 423.8 | A | 100, -123.53 | 0, -0.01 | 0, 0.00 |
| 439.9 | A | 99, -127.03 | 1, -0.07 | 0, 0.00 |
| 446.1 | A | 99, -129.20 | 1, -0.06 | 0, 0.00 |
| 456.6 | A | 99, -132.53 | 0, -0.04 | 0, 0.00 |
| 460.4 | A | 99, -133.65 | 1, -0.05 | 0, 0.00 |
| 467.8 | A | 98, -133.08 | 2, -0.14 | 0, 0.00 |
| 476.1 | A | 98, -135.68 | 2, -0.15 | 0, 0.00 |
| 483.7 | A | 100, -141.01 | 0, -0.02 | 0, 0.00 |
| 496.8 | A | 100, -144.78 | 0, -0.03 | 0, 0.00 |
| 497.4 | A | 100, -144.62 | 0, -0.03 | 0, 0.00 |
| 504.4 | A | 99, -145.37 | 1, -0.10 | 0, 0.00 |
| 512.8 | A | 99, -147.57 | 1, -0.11 | 0, 0.00 |
| 525.2 | A | 99, -150.84 | 1, -0.13 | 0, 0.00 |
| 536.4 | A | 99, -154.71 | 1, -0.11 | 0, 0.00 |
| 543.7 | A | 99, -157.94 | 0, -0.05 | 0, 0.00 |
| 553.7 | A | 99, -160.79 | 1, -0.06 | 0, 0.00 |
| 557.3 | A | 99, -160.81 | 1, -0.10 | 0, 0.00 |
| 569.7 | A | 100, -165.98 | 0, -0.03 | 0, 0.00 |
| 576.6 | A | 100, -167.65 | 0, -0.05 | 0, 0.00 |
| 583.0 | A | 99, -169.03 | 1, -0.07 | 0, 0.00 |
| 587.6 | A | 100, -170.91 | 0, -0.04 | 0, 0.00 |
| 597.4 | A | 99, -173.08 | 1, -0.08 | 0, 0.00 |
| 609.5 | A | 100, -177.86 | 0, -0.02 | 0, 0.00 |
| 615.3 | A | 99, -178.31 | 1, -0.07 | 0, -0.01 |
| 621.2 | A | 99, -180.16 | 1, -0.06 | 0, -0.01 |
| 632.9 | A | 99, -183.76 | 0, -0.06 | 0, 0.00 |
| 637.4 | A | 99, -185.13 | 0, -0.05 | 0, -0.01 |
| 642.9 | A | 99, -186.41 | 1, -0.07 | 0, -0.01 |
| 643.7 | A | 99, -186.85 | 1, -0.06 | 0, 0.00 |
| 652.5 | A | 100, -189.73 | 0, -0.05 | 0, 0.00 |
| 655.1 | A | 99, -190.41 | 0, -0.05 | 0, 0.00 |
| 659.1 | A | 100, -191.67 | 0, -0.05 | 0, 0.00 |
| 672.5 | A | 100, -195.59 | 0, -0.04 | 0, 0.00 |
| 721.3 | A | 99, -209.57 | 1, -0.07 | 0, 0.00 |
| 726.9 | A | 99, -211.28 | 0, -0.06 | 0, 0.00 |
| 733.6 | A | 100, -213.31 | 0, -0.06 | 0, 0.00 |
| 743.0 | A | 99, -215.97 | 0, -0.06 | 0, 0.00 |
| 849.4 | A | 99, -246.17 | 1, -0.12 | 0, 0.00 |
| 859.1 | A | 99, -249.30 | 1, -0.10 | 0, 0.00 |
| 879.3 | A | 99, -255.32 | 1, -0.10 | 0, 0.00 |
| 885.0 | A | 99, -257.10 | 1, -0.09 | 0, 0.00 |
| 1035.5 | A | 99, -301.06 | 1, -0.10 | 0, 0.00 |
| 1048.4 | A | 100, -305.09 | 0, -0.08 | 0, 0.00 |
| 1050.0 | A | 100, -305.42 | 0, -0.09 | 0, 0.00 |
| 1061.9 | A | 100, -308.93 | 0, -0.09 | 0, 0.00 |
| 1116.3 | A | 99, -324.35 | 1, -0.12 | 0, 0.00 |
| 1130.0 | A | 99, -328.36 | 1, -0.12 | 0, 0.00 |
| 1133.8 | A | 99, -329.54 | 1, -0.11 | 0, 0.00 |
| 1139.2 | A | 99, -331.08 | 1, -0.12 | 0, 0.00 |
| 1203.9 | A | 99, -348.45 | 1, -0.19 | 0, 0.00 |
| 1223.8 | A | 99, -354.04 | 1, -0.21 | 0, 0.00 |
| 1233.5 | A | 99, -356.88 | 1, -0.21 | 0, 0.00 |
| 1243.9 | A | 99, -359.89 | 1, -0.21 | 0, 0.00 |
| 1302.9 | A | 99, -377.84 | 1, -0.17 | 0, 0.00 |
| 1306.6 | A | 99, -378.86 | 1, -0.18 | 0, 0.00 |
| 1326.8 | A | 99, -384.58 | 1, -0.19 | 0, 0.00 |
| 1329.3 | A | 99, -385.34 | 1, -0.19 | 0, 0.00 |
| 1484.2 | A | 100, -432.53 | 0, -0.02 | 0, 0.00 |
| 1505.8 | A | 100, -438.85 | 0, -0.02 | 0, 0.00 |
| 1517.8 | A | 100, -442.31 | 0, -0.02 | 0, 0.00 |
| 1549.6 | A | 100, -451.56 | 0, -0.02 | 0, 0.00 |
| 1572.8 | A | 99, -453.93 | 1, -0.33 | 0, 0.00 |
| 1600.2 | A | 99, -462.38 | 1, -0.30 | 0, 0.00 |
| 1604.1 | A | 99, -462.98 | 1, -0.33 | 0, 0.00 |
| 1604.6 | A | 99, -463.07 | 1, -0.33 | 0, 0.00 |
| 1611.4 | A | 99, -465.23 | 1, -0.33 | 0, 0.00 |
| 1629.5 | A | 99, -470.79 | 1, -0.31 | 0, 0.00 |
| 1656.6 | A | 99, -478.18 | 1, -0.34 | 0, 0.00 |
| 1661.1 | A | 99, -479.60 | 1, -0.34 | 0, 0.00 |
| 1755.4 | A | 99, -507.02 | 1, -0.34 | 0, 0.00 |
| 1760.3 | A | 99, -508.47 | 1, -0.34 | 0, 0.00 |
| 1762.9 | A | 99, -509.25 | 1, -0.34 | 0, 0.00 |
| 1768.8 | A | 99, -510.92 | 1, -0.34 | 0, 0.00 |
| 4261.2 | A | 100, -1246.66 | 0, 0.00 | 0, 0.00 |
| 4267.2 | A | 100, -1248.42 | 0, 0.00 | 0, 0.00 |
| 4271.1 | A | 100, -1249.55 | 0, 0.00 | 0, 0.00 |
| 4277.1 | A | 100, -1251.32 | 0, 0.00 | 0, 0.00 |
| 4296.5 | A | 100, -1257.00 | 0, 0.00 | 0, 0.00 |
| 4299.2 | A | 100, -1257.78 | 0, 0.00 | 0, 0.00 |

For a small change of mass, or a mode that the element dominates, and unless the mode mixes with a near one of its own symmetry, a shift is close to ω[√(1 − s(1 − m/m′)) − 1], where m and m′ are the two masses and s is the element's share of the kinetic energy. That is exact for a diatomic molecule, and for any mode to first order in the change of mass. For the mode at 4299 cm⁻¹ (A) with ²H that is 4299.2 × [√(1 − 1.000 × 0.4995) − 1] = -1257.78 cm⁻¹, against -1257.78 from the whole matrix. The shifts are harmonic, and leave out the change of volume and the disorder of a mixture of isotopes.

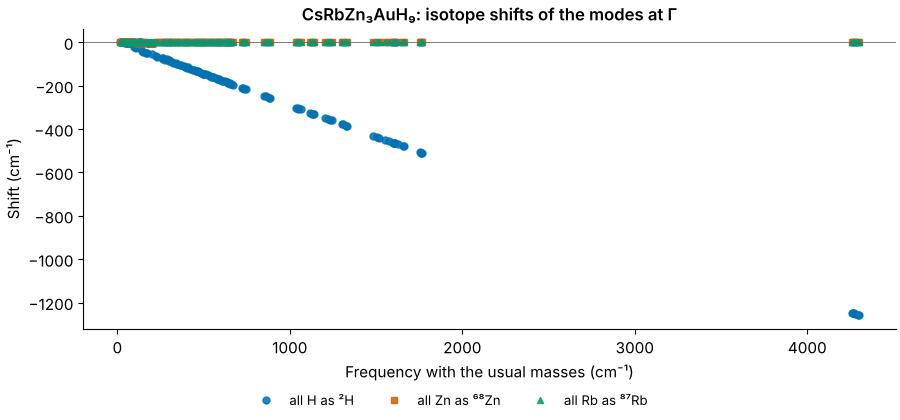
How far each real mode at Γ of polymorph S15 of CsRbZn3AuH9 moves when all atoms of one element are given another isotope's mass.
